# Infrared spectrum and reflectivity: Si3SnHgSe9, polymorph S58

The nominal charges in Si3SnHgSe9 are Si +4, Sn +4, Hg +2 and Se -2.

The state of this polymorph that was run is S64.

## The lines

A vibration absorbs infrared light if it moves charge. Its dipole p is the sum over the atoms of the Born charge times the mass-weighted eigenvector over the root of the mass. The modes are from r²SCAN+rVV10 and the Born charges from r²SCAN, both in our DFT code. A line's strength, averaged over directions, is 974.88 |p|² in km/mol of cells, with p in e/√amu. For the strongest, at 389 cm⁻¹ (A), that is 974.88 × 1.38988 = 1355.0 km/mol, or 677.5 for each of the cell's 2 formula units.

| cm⁻¹ | µm | Symmetry | Strength (km/mol per formula unit) | Share of all (%) | Share along x, y, z (%) | Kinetic energy and motion |
| --- | --- | --- | --- | --- | --- | --- |
| 18.6 | 538.7 | A | 0.0096 | 0.0 | 5 7 88 | Se 64%, Hg 15%; shifts Si₃Se₉ groups |
| 19.8 | 504.2 | A | 0.607 | 0.0 | 48 50 2 | Se 63%, Hg 16%; shifts Si₃Se₉ groups |
| 22.2 | 450.1 | A | 2.40 | 0.1 | 21 78 0 | Hg 52%, Se 37% |
| 24.3 | 411.0 | A | 0.265 | 0.0 | 42 16 42 | Se 54%, Hg 29% |
| 28.8 | 347.2 | A | 0.192 | 0.0 | 72 8 20 | Hg 45%, Se 41% |
| 29.8 | 336.0 | A | 0.396 | 0.0 | 26 19 55 | Hg 69%, Se 25% |
| 35.8 | 279.1 | A | 1.96 | 0.1 | 20 77 2 | Se 62%, Hg 22% |
| 39.1 | 255.5 | A | 9.88 | 0.3 | 35 29 36 | Se 47%, Hg 43% |
| 39.7 | 251.7 | A | 2.67 | 0.1 | 37 16 46 | Se 70%, Hg 24%; bends Si₃Se₉ groups |
| 40.3 | 247.9 | A | 0.313 | 0.0 | 50 11 38 | Se 69%, Sn 18% |
| 44.8 | 223.1 | A | 4.53 | 0.1 | 0 100 0 | Se 68%, Hg 26% |
| 48.0 | 208.2 | A | 6.38 | 0.2 | 1 64 35 | Se 79%; bends Si₃Se₉ groups |
| 50.1 | 199.6 | A | 4.77 | 0.1 | 27 26 46 | Se 86% |
| 54.6 | 183.0 | A | 0.665 | 0.0 | 29 47 24 | Se 70%, Hg 23%; bends Si₃Se₉ groups |
| 57.4 | 174.1 | A | 0.270 | 0.0 | 42 57 1 | Se 91%; bends Si₃Se₉ groups |
| 58.1 | 172.2 | A | 1.44 | 0.0 | 98 0 2 | Se 91%; bends Si₃Se₉ groups |
| 66.5 | 150.3 | A | 25.0 | 0.7 | 33 64 3 | Se 81%; bends Si₃Se₉ groups |
| 68.5 | 146.0 | A | 0.335 | 0.0 | 36 60 4 | Se 88%; bends Si₃Se₉ groups |
| 70.2 | 142.5 | A | 1.98 | 0.1 | 8 0 92 | Se 84%; bends Si₃Se₉ groups |
| 75.3 | 132.9 | A | 4.70 | 0.1 | 23 2 75 | Se 79%; bends Si₃Se₉ groups |
| 76.0 | 131.5 | A | 18.7 | 0.6 | 6 6 89 | Se 71%, Sn 16%; bends Si₃Se₉ groups |
| 76.9 | 130.0 | A | 5.46 | 0.2 | 63 14 23 | Se 76%; bends Si₃Se₉ groups |
| 79.6 | 125.6 | A | 1.42 | 0.0 | 0 100 0 | Se 77%; bends Si₃Se₉ groups |
| 82.0 | 121.9 | A | 7.72 | 0.2 | 43 49 8 | Se 82%; bends Si₃Se₉ groups |
| 85.3 | 117.2 | A | 6.18 | 0.2 | 0 16 84 | Se 75% |
| 93.2 | 107.3 | A | 1.19 | 0.0 | 15 5 81 | Se 85%; bends Si₃Se₉ groups |
| 94.1 | 106.2 | A | 0.993 | 0.0 | 2 96 2 | Se 86%; bends Si₃Se₉ groups |
| 96.1 | 104.1 | A | 3.97 | 0.1 | 65 22 13 | Se 88%; bends Si₃Se₉ groups |
| 103.4 | 96.7 | A | 8.21 | 0.2 | 2 80 18 | Se 83%; bends Si₃Se₉ groups |
| 104.7 | 95.5 | A | 0.893 | 0.0 | 65 34 1 | Se 79%; bends Si₃Se₉ groups |
| 105.3 | 95.0 | A | 12.2 | 0.4 | 22 76 3 | Se 81%; bends Si₃Se₉ groups |
| 109.6 | 91.2 | A | 3.07 | 0.1 | 41 2 56 | Se 81%; bends Si₃Se₉ groups |
| 112.3 | 89.0 | A | 2.66 | 0.1 | 9 8 82 | Se 83%; bends Si₃Se₉ groups |
| 115.9 | 86.3 | A | 6.91 | 0.2 | 53 6 42 | Se 85%; bends Si₃Se₉ groups |
| 120.5 | 83.0 | A | 14.7 | 0.4 | 86 10 4 | Se 79%; bends Si₃Se₉ groups |
| 125.2 | 79.9 | A | 15.5 | 0.5 | 25 25 50 | Se 87%; bends Si₃Se₉ groups |
| 131.6 | 76.0 | A | 12.5 | 0.4 | 33 17 50 | Se 82%; bends Si₃Se₉ groups |
| 132.4 | 75.5 | A | 3.33 | 0.1 | 58 30 13 | Se 82%; bends Si₃Se₉ groups |
| 134.8 | 74.2 | A | 10.0 | 0.3 | 86 4 9 | Se 80%; bends Si₃Se₉ groups |
| 136.2 | 73.4 | A | 5.98 | 0.2 | 15 3 82 | Se 84%; bends Si₃Se₉ groups |
| 137.9 | 72.5 | A | 4.32 | 0.1 | 51 1 48 | Se 84%; bends Si₃Se₉ groups |
| 139.2 | 71.8 | A | 12.7 | 0.4 | 27 73 0 | Se 83%; bends Si₃Se₉ groups |
| 141.5 | 70.7 | A | 4.35 | 0.1 | 8 40 52 | Se 85%; bends Si₃Se₉ groups |
| 159.3 | 62.8 | A | 3.73 | 0.1 | 60 37 2 | Se 90%; bends Si₃Se₉ groups |
| 163.6 | 61.1 | A | 11.1 | 0.3 | 6 92 1 | Se 88%; bends Si₃Se₉ groups |
| 180.1 | 55.5 | A | 20.2 | 0.6 | 60 40 0 | Se 91%; bends Si₃Se₉ groups |
| 180.7 | 55.3 | A | 2.26 | 0.1 | 23 61 16 | Se 92%; bends Si₃Se₉ groups |
| 188.8 | 53.0 | A | 3.47 | 0.1 | 49 20 30 | Se 96%; bends Si₃Se₉ groups |
| 190.5 | 52.5 | A | 0.514 | 0.0 | 32 53 15 | Se 97%; bends Si₃Se₉ groups |
| 200.4 | 49.9 | A | 66.7 | 2.0 | 66 34 1 | Se 80%, Hg 19%; bends Si₃Se₉ groups |
| 204.5 | 48.9 | A | 2.28 | 0.1 | 67 28 4 | Se 78%, Hg 21%; bends Si₃Se₉ groups |
| 213.0 | 47.0 | A | 1.97 | 0.1 | 93 6 1 | Se 98%; stretches Si–Se |
| 214.1 | 46.7 | A | 5.73 | 0.2 | 22 77 1 | Se 98%; stretches Si–Se |
| 215.6 | 46.4 | A | 2.18 | 0.1 | 46 50 4 | Se 97%; stretches Si–Se |
| 218.4 | 45.8 | A | 8.34 | 0.2 | 2 81 17 | Se 95%; stretches Si–Se |
| 219.8 | 45.5 | A | 56.2 | 1.7 | 1 99 0 | Se 68%, Sn 32%; stretches Sn–Se |
| 222.4 | 45.0 | A | 72.4 | 2.2 | 84 16 0 | Se 65%, Sn 35%; stretches Sn–Se |
| 228.2 | 43.8 | A | 70.1 | 2.1 | 88 12 0 | Se 64%, Sn 36%; stretches Sn–Se |
| 229.2 | 43.6 | A | 43.1 | 1.3 | 0 99 1 | Se 63%, Sn 36%; stretches Sn–Se |
| 231.0 | 43.3 | A | 5.44 | 0.2 | 84 16 0 | Se 97%; stretches Si–Se symmetrically |
| 233.0 | 42.9 | A | 0.302 | 0.0 | 66 18 16 | Se 97%; stretches Si–Se symmetrically |
| 244.8 | 40.9 | A | 50.8 | 1.5 | 3 13 84 | Se 59%, Sn 41%; stretches Sn–Se |
| 250.4 | 39.9 | A | 21.0 | 0.6 | 36 1 64 | Se 58%, Sn 41%; stretches Sn–Se |
| 339.5 | 29.5 | A | 11.5 | 0.3 | 41 46 13 | Si 82%, Se 18%; stretches Si–Se out of phase |
| 342.7 | 29.2 | A | 5.11 | 0.2 | 94 6 0 | Si 83%, Se 17%; stretches Si–Se out of phase |
| 389.0 | 25.7 | A | 677 | 20.2 | 4 30 66 | Si 81%, Se 19%; stretches Si–Se out of phase |
| 391.7 | 25.5 | A | 326 | 9.7 | 52 35 14 | Si 82%, Se 17%; stretches Si–Se out of phase |
| 393.3 | 25.4 | A | 296 | 8.8 | 75 25 1 | Si 82%, Se 17%; stretches Si–Se out of phase |
| 401.4 | 24.9 | A | 132 | 3.9 | 89 1 10 | Si 80%, Se 20%; stretches Si–Se out of phase |
| 404.6 | 24.7 | A | 123 | 3.7 | 2 98 0 | Si 82%, Se 17%; stretches Si–Se out of phase |
| 405.9 | 24.6 | A | 16.3 | 0.5 | 27 69 3 | Si 83%, Se 17%; stretches Si–Se out of phase |
| 406.5 | 24.6 | A | 116 | 3.5 | 82 5 13 | Si 81%, Se 18%; stretches Si–Se |
| 408.5 | 24.5 | A | 49.8 | 1.5 | 69 3 27 | Si 83%, Se 17%; stretches Si–Se |
| 423.8 | 23.6 | A | 236 | 7.0 | 3 84 12 | Si 83%, Se 16%; stretches Si–Se |
| 427.1 | 23.4 | A | 72.0 | 2.1 | 31 68 0 | Si 84%, Se 16%; stretches Si–Se |
| 432.3 | 23.1 | A | 220 | 6.6 | 89 6 4 | Si 83%, Se 17%; stretches Si–Se |
| 450.5 | 22.2 | A | 185 | 5.5 | 41 59 0 | Si 82%, Se 18%; stretches Si–Se |
| 456.6 | 21.9 | A | 74.8 | 2.2 | 6 38 56 | Si 85%, Se 15%; stretches Si–Se |
| 464.3 | 21.5 | A | 23.1 | 0.7 | 28 10 62 | Si 84%, Se 16%; stretches Si–Se |
| 470.0 | 21.3 | A | 39.8 | 1.2 | 42 19 40 | Si 83%, Se 17%; stretches Si–Se |
| 472.0 | 21.2 | A | 72.5 | 2.2 | 0 58 42 | Si 84%, Se 16%; stretches Si–Se |

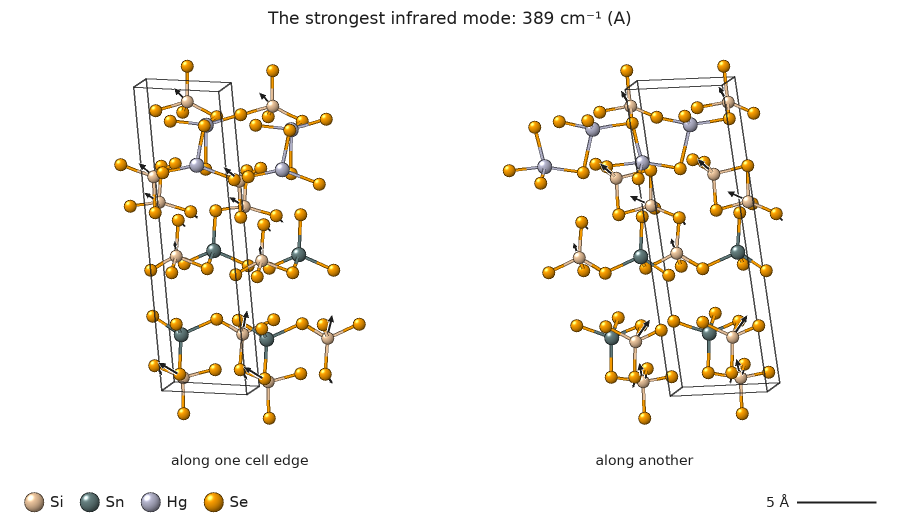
The strongest infrared mode of polymorph S58 of Si3SnHgSe9, at 389 cm⁻¹ (A). Its kinetic energy and motion: Si 81%, Se 19%; stretches Si–Se out of phase. The arrows give the atoms' displacements, much enlarged and seen along two edges of the cell. Those under 15% of the largest are left out.

## The spectrum

A line's oscillator tensor is S(αβ) = 4π(e²/4πε₀) p(α) p(β)/V, with e²/4πε₀ = 14.400 eV Å and V = 761.72 Å³, times 521.47² to put it in cm⁻². With ε∞, from the permittivity's run, in the last row:

| cm⁻¹ | S xx | yy | zz | yz | xz | xy |
| --- | --- | --- | --- | --- | --- | --- |
| 18.6 | 0 | 0 | 1 | 0 | 0 | 0 |
| 19.8 | 39 | 40 | 1 | -8 | -8 | 39 |
| 22.2 | 68 | 249 | 1 | 17 | 9 | 130 |
| 24.3 | 15 | 6 | 15 | -9 | -15 | 9 |
| 28.8 | 18 | 2 | 5 | 3 | -10 | -6 |
| 29.8 | 14 | 10 | 29 | 17 | 20 | 12 |
| 35.8 | 53 | 201 | 6 | 34 | 17 | 103 |
| 39.1 | 457 | 379 | 473 | -423 | -465 | 416 |
| 39.7 | 132 | 58 | 164 | 98 | 147 | 87 |
| 40.3 | 21 | 5 | 16 | -9 | -18 | 10 |
| 44.8 | 0 | 598 | 2 | 37 | 0 | 3 |
| 48.0 | 11 | 541 | 294 | -399 | -56 | 76 |
| 50.1 | 173 | 166 | 293 | -221 | -225 | 170 |
| 54.6 | 26 | 41 | 21 | -29 | 23 | -33 |
| 57.4 | 15 | 21 | 0 | 3 | 2 | 18 |
| 58.1 | 187 | 0 | 3 | -1 | 23 | -6 |
| 66.5 | 1104 | 2108 | 101 | 461 | 334 | 1526 |
| 68.5 | 16 | 26 | 2 | 7 | -6 | -21 |
| 70.2 | 21 | 0 | 240 | -10 | 72 | -3 |
| 75.3 | 143 | 14 | 466 | -81 | 258 | -45 |
| 76.0 | 144 | 139 | 2197 | 553 | -562 | -141 |
| 76.9 | 456 | 98 | 170 | -129 | 278 | -212 |
| 79.6 | 0 | 187 | 1 | 10 | 0 | 7 |
| 82.0 | 442 | 504 | 77 | -197 | 184 | -472 |
| 85.3 | 1 | 131 | 688 | 300 | 19 | 8 |
| 93.2 | 23 | 7 | 128 | -30 | 55 | -13 |
| 94.1 | 3 | 126 | 3 | 20 | 3 | 18 |
| 96.1 | 341 | 115 | 71 | 90 | -155 | -198 |
| 103.4 | 25 | 872 | 191 | 408 | 68 | 146 |
| 104.7 | 77 | 40 | 1 | 7 | -9 | -56 |
| 105.3 | 353 | 1221 | 41 | 224 | 121 | 656 |
| 109.6 | 169 | 9 | 229 | -46 | 196 | -40 |
| 112.3 | 32 | 30 | 290 | 93 | 97 | 31 |
| 115.9 | 484 | 52 | 380 | -140 | -429 | 158 |
| 120.5 | 1671 | 194 | 86 | 129 | -378 | -570 |
| 125.2 | 503 | 515 | 1033 | -730 | 720 | -509 |
| 131.6 | 548 | 287 | 819 | -485 | 670 | -397 |
| 132.4 | 254 | 130 | 57 | -86 | -120 | 182 |
| 134.8 | 1147 | 57 | 124 | 84 | -376 | -256 |
| 136.2 | 120 | 23 | 649 | -123 | -279 | 53 |
| 137.9 | 289 | 8 | 276 | -46 | 283 | -47 |
| 139.2 | 453 | 1225 | 0 | -5 | -3 | 745 |
| 141.5 | 46 | 228 | 302 | 262 | -118 | -103 |
| 159.3 | 299 | 184 | 12 | 47 | 60 | 235 |
| 163.6 | 93 | 1360 | 18 | -154 | 40 | -356 |
| 180.1 | 1605 | 1057 | 8 | 95 | 117 | 1303 |
| 180.7 | 69 | 183 | 47 | -93 | -57 | 113 |
| 188.8 | 227 | 93 | 140 | 114 | 178 | 145 |
| 190.5 | 22 | 36 | 10 | 19 | -15 | -28 |
| 200.4 | 5795 | 2976 | 72 | -464 | 647 | -4153 |
| 204.5 | 203 | 86 | 13 | 33 | -51 | -132 |
| 213.0 | 241 | 16 | 3 | 7 | -28 | -62 |
| 214.1 | 166 | 588 | 6 | 61 | -32 | -312 |
| 215.6 | 133 | 145 | 11 | -39 | -38 | 139 |
| 218.4 | 20 | 900 | 185 | 408 | 60 | 133 |
| 219.8 | 85 | 7350 | 19 | -372 | -40 | 791 |
| 222.4 | 8078 | 1511 | 8 | 109 | -252 | -3494 |
| 228.2 | 8166 | 1087 | 40 | -208 | -571 | 2979 |
| 229.2 | 15 | 5656 | 45 | -505 | 26 | -288 |
| 231.0 | 606 | 112 | 3 | 17 | 39 | 260 |
| 233.0 | 26 | 7 | 6 | 7 | -13 | -14 |
| 244.8 | 199 | 903 | 5631 | 2255 | 1058 | 423 |
| 250.4 | 994 | 15 | 1772 | 162 | 1327 | 121 |
| 339.5 | 631 | 707 | 193 | 369 | -349 | -668 |
| 342.7 | 638 | 38 | 1 | -6 | 23 | -156 |
| 389.0 | 3433 | 27277 | 59075 | -40142 | 14241 | -9677 |
| 391.7 | 22291 | 14960 | 5979 | -9458 | 11545 | -18262 |
| 393.3 | 29353 | 9629 | 290 | 1671 | 2918 | 16812 |
| 401.4 | 15580 | 193 | 1780 | 586 | 5266 | 1735 |
| 404.6 | 247 | 16044 | 10 | -409 | 51 | -1992 |
| 405.9 | 592 | 1499 | 67 | 316 | 199 | 942 |
| 406.5 | 12632 | 744 | 2040 | -1232 | 5076 | -3066 |
| 408.5 | 4575 | 229 | 1790 | -640 | -2862 | 1023 |
| 423.8 | 1019 | 26428 | 3854 | 10092 | -1982 | -5190 |
| 427.1 | 2980 | 6521 | 35 | 476 | -322 | -4408 |
| 432.3 | 26098 | 1892 | 1217 | 1517 | 5635 | 7026 |
| 450.5 | 10021 | 14428 | 35 | -709 | -591 | 12024 |
| 456.6 | 587 | 3730 | 5595 | 4568 | 1812 | 1480 |
| 464.3 | 850 | 311 | 1904 | 769 | -1272 | -514 |
| 470.0 | 2203 | 988 | 2088 | 1436 | 2145 | 1476 |
| 472.0 | 0 | 5540 | 4061 | 4743 | -41 | -48 |
| ε∞ | 6.965 | 6.723 | 5.927 | -0.172 | 0.288 | -0.103 |

Each line is a damped oscillator, which adds S/(ω₀² − ω² − iγω) to ε∞. A harmonic calculation gives no γ, so for drawing and tabulating the curves it is set to 3 cm⁻¹ plus 2% of ω₀, which is a setting and not a result. The peaks' heights rest on that, and their areas don't. With the complex index N = √ε, the reflectivity at normal incidence is |(N − 1)/(N + 1)|² and the absorption coefficient is 4πω Im N, with ω in cm⁻¹. Where a line is strong enough for its longitudinal frequency to lie well above it compared with the damping, the real part of the permittivity along its polarisation is negative over much of the range between the two, so light of that polarisation is strongly reflected there (a reststrahlen band), with a peak reflectivity that depends on the assumed damping. The permittivity has off-diagonal entries, which mix the polarisations, so these curves from its diagonal are approximate.

| cm⁻¹ | ε xx (real, imaginary) | ε yy (real, imaginary) | ε zz (real, imaginary) | Reflectivity along x, y, z (%) | Mean absorption (cm⁻¹) |
| --- | --- | --- | --- | --- | --- |
| 5 | 10.15, 0.02 | 10.81, 0.04 | 8.37, 0.01 | 27.3 28.5 23.6 | 0.252 |
| 10 | 10.25, 0.06 | 10.99, 0.11 | 8.42, 0.03 | 27.5 28.8 23.8 | 1.25 |
| 15 | 10.49, 0.16 | 11.46, 0.30 | 8.52, 0.06 | 27.9 29.6 24.0 | 4.94 |
| 20 | 10.61, 1.01 | 12.22, 1.96 | 8.67, 0.14 | 28.3 31.2 24.3 | 38.4 |
| 25 | 9.81, 0.60 | 9.38, 1.17 | 8.80, 0.31 | 26.7 26.0 24.6 | 35.5 |
| 30 | 10.27, 0.56 | 10.77, 0.66 | 9.04, 0.55 | 27.5 28.5 25.1 | 35.1 |
| 35 | 11.25, 1.13 | 12.10, 2.12 | 9.97, 0.90 | 29.4 31.1 27.1 | 89.9 |
| 40 | 8.36, 3.68 | 9.91, 3.52 | 7.25, 3.97 | 26.3 28.6 24.9 | 316 |
| 45 | 8.87, 0.66 | 9.81, 4.84 | 8.06, 1.19 | 24.8 29.9 23.3 | 202 |
| 50 | 9.38, 1.21 | 6.88, 2.96 | 6.85, 2.46 | 26.0 22.6 21.8 | 254 |
| 55 | 9.73, 0.76 | 8.34, 1.02 | 7.11, 0.62 | 26.6 23.8 20.8 | 95.7 |
| 60 | 9.76, 0.99 | 9.94, 1.06 | 8.00, 0.42 | 26.7 27.0 22.8 | 100 |
| 65 | 10.97, 2.86 | 11.76, 5.18 | 8.99, 0.82 | 29.8 32.8 25.1 | 355 |
| 70 | 7.95, 1.55 | 5.48, 2.37 | 9.78, 2.05 | 23.3 18.6 27.2 | 321 |
| 75 | 9.20, 1.98 | 7.58, 1.36 | 9.78, 7.31 | 26.1 22.3 33.2 | 525 |
| 80 | 8.13, 1.49 | 7.82, 1.81 | 4.13, 2.48 | 23.6 23.2 15.8 | 391 |
| 85 | 7.78, 0.76 | 7.05, 1.20 | 5.28, 2.36 | 22.4 20.9 18.1 | 307 |
| 90 | 8.59, 0.41 | 7.85, 0.56 | 5.31, 0.78 | 24.2 22.5 15.9 | 128 |
| 95 | 9.03, 0.89 | 8.42, 0.92 | 5.86, 0.65 | 25.2 23.9 17.4 | 175 |
| 100 | 8.96, 0.59 | 9.24, 1.31 | 6.38, 0.46 | 25.0 25.8 18.8 | 169 |
| 105 | 9.21, 1.19 | 7.29, 3.68 | 6.56, 0.70 | 25.7 24.5 19.4 | 437 |
| 110 | 9.26, 0.95 | 6.62, 0.94 | 6.83, 1.01 | 25.7 19.7 20.3 | 245 |
| 115 | 9.90, 1.55 | 7.48, 0.55 | 6.60, 1.14 | 27.2 21.7 19.8 | 273 |
| 120 | 9.23, 3.13 | 7.97, 0.73 | 6.78, 0.88 | 27.1 22.9 20.1 | 405 |
| 125 | 8.06, 1.86 | 7.99, 1.12 | 6.75, 1.92 | 23.7 23.1 20.9 | 466 |
| 130 | 8.82, 1.75 | 8.11, 0.90 | 6.48, 1.60 | 25.2 23.2 19.9 | 414 |
| 135 | 7.71, 2.70 | 8.20, 1.06 | 5.79, 1.77 | 23.9 23.5 18.4 | 581 |
| 140 | 6.80, 1.48 | 7.39, 1.87 | 5.15, 1.07 | 20.6 22.3 15.7 | 504 |
| 145 | 7.35, 0.50 | 7.23, 0.59 | 5.32, 0.41 | 21.3 21.1 15.7 | 176 |
| 150 | 7.90, 0.30 | 7.79, 0.33 | 5.69, 0.18 | 22.6 22.4 16.8 | 94.7 |
| 155 | 8.33, 0.32 | 8.27, 0.39 | 5.93, 0.12 | 23.6 23.5 17.5 | 96.4 |
| 160 | 8.44, 0.52 | 8.62, 0.91 | 6.08, 0.10 | 23.9 24.4 17.9 | 178 |
| 165 | 8.60, 0.36 | 7.68, 1.32 | 6.19, 0.09 | 24.2 22.5 18.2 | 219 |
| 170 | 9.00, 0.35 | 7.96, 0.50 | 6.30, 0.07 | 25.0 22.8 18.5 | 115 |
| 175 | 9.53, 0.64 | 8.53, 0.56 | 6.40, 0.07 | 26.1 24.1 18.8 | 156 |
| 180 | 9.24, 1.68 | 8.43, 1.28 | 6.48, 0.11 | 26.0 24.1 19.0 | 390 |
| 185 | 8.99, 0.87 | 8.26, 0.65 | 6.55, 0.12 | 25.1 23.5 19.2 | 217 |
| 190 | 9.63, 0.91 | 8.80, 0.61 | 6.54, 0.17 | 26.4 24.7 19.2 | 224 |
| 195 | 10.63, 1.58 | 9.49, 0.96 | 6.61, 0.10 | 28.5 26.1 19.4 | 341 |
| 200 | 9.57, 4.48 | 9.17, 2.50 | 6.69, 0.13 | 29.1 26.4 19.6 | 955 |
| 205 | 7.59, 2.10 | 8.48, 1.40 | 6.75, 0.11 | 23.0 24.3 19.7 | 547 |
| 210 | 8.90, 1.37 | 9.67, 1.41 | 6.87, 0.11 | 25.1 26.7 20.0 | 419 |
| 215 | 10.09, 2.00 | 10.76, 3.11 | 6.99, 0.18 | 27.8 29.6 20.4 | 734 |
| 220 | 11.10, 4.70 | 8.25, 6.48 | 7.01, 0.24 | 31.5 30.5 20.4 | 1655 |
| 225 | 7.42, 6.30 | 6.35, 4.26 | 7.17, 0.22 | 29.4 24.1 20.8 | 1812 |
| 230 | 3.77, 5.29 | 4.44, 4.54 | 7.38, 0.32 | 24.7 22.5 21.4 | 2122 |
| 235 | 4.10, 1.83 | 4.32, 1.63 | 7.75, 0.52 | 14.0 14.1 22.3 | 905 |
| 240 | 5.30, 0.90 | 5.36, 0.88 | 8.30, 1.34 | 16.0 16.1 23.9 | 619 |
| 245 | 6.02, 0.74 | 5.72, 0.87 | 6.86, 3.26 | 17.9 17.2 23.0 | 962 |
| 250 | 6.24, 0.84 | 5.93, 0.45 | 5.32, 1.97 | 18.6 17.5 17.5 | 711 |
| 255 | 6.30, 0.45 | 6.29, 0.27 | 5.28, 0.79 | 18.6 18.5 15.8 | 336 |
| 260 | 6.64, 0.26 | 6.56, 0.20 | 5.71, 0.35 | 19.5 19.2 16.9 | 177 |
| 265 | 6.90, 0.19 | 6.77, 0.16 | 6.00, 0.21 | 20.1 19.8 17.7 | 122 |
| 270 | 7.11, 0.16 | 6.95, 0.14 | 6.20, 0.15 | 20.7 20.3 18.2 | 96.4 |
| 275 | 7.29, 0.14 | 7.10, 0.12 | 6.34, 0.12 | 21.1 20.6 18.6 | 83.0 |
| 280 | 7.44, 0.13 | 7.24, 0.11 | 6.46, 0.10 | 21.5 21.0 19.0 | 75.6 |
| 285 | 7.59, 0.12 | 7.37, 0.11 | 6.57, 0.09 | 21.8 21.3 19.2 | 71.9 |
| 290 | 7.72, 0.12 | 7.49, 0.11 | 6.66, 0.09 | 22.2 21.6 19.5 | 70.7 |
| 295 | 7.85, 0.12 | 7.60, 0.11 | 6.75, 0.09 | 22.5 21.9 19.7 | 71.5 |
| 300 | 7.98, 0.12 | 7.72, 0.11 | 6.85, 0.09 | 22.8 22.2 20.0 | 74.0 |
| 305 | 8.11, 0.13 | 7.84, 0.12 | 6.94, 0.09 | 23.1 22.4 20.2 | 78.2 |
| 310 | 8.25, 0.14 | 7.96, 0.13 | 7.03, 0.10 | 23.4 22.7 20.5 | 84.4 |
| 315 | 8.39, 0.15 | 8.09, 0.14 | 7.13, 0.11 | 23.7 23.0 20.7 | 92.8 |
| 320 | 8.54, 0.17 | 8.24, 0.15 | 7.25, 0.12 | 24.0 23.3 21.0 | 105 |
| 325 | 8.72, 0.20 | 8.39, 0.18 | 7.37, 0.14 | 24.4 23.7 21.3 | 122 |
| 330 | 8.92, 0.25 | 8.57, 0.22 | 7.51, 0.16 | 24.8 24.1 21.7 | 150 |
| 335 | 9.14, 0.36 | 8.76, 0.32 | 7.67, 0.21 | 25.3 24.5 22.0 | 212 |
| 340 | 9.23, 0.57 | 8.83, 0.45 | 7.81, 0.27 | 25.5 24.7 22.4 | 310 |
| 345 | 9.24, 0.52 | 8.97, 0.37 | 8.00, 0.28 | 25.5 25.0 22.8 | 286 |
| 350 | 9.53, 0.43 | 9.26, 0.37 | 8.27, 0.33 | 26.1 25.6 23.4 | 275 |
| 355 | 9.91, 0.46 | 9.61, 0.43 | 8.60, 0.42 | 26.8 26.3 24.2 | 317 |
| 360 | 10.35, 0.56 | 10.03, 0.53 | 9.03, 0.56 | 27.7 27.1 25.1 | 397 |
| 365 | 10.90, 0.72 | 10.56, 0.71 | 9.59, 0.78 | 28.7 28.1 26.3 | 529 |
| 370 | 11.63, 1.00 | 11.28, 1.03 | 10.39, 1.20 | 30.0 29.4 27.9 | 752 |
| 375 | 12.62, 1.52 | 12.29, 1.63 | 11.56, 2.04 | 31.7 31.2 30.2 | 1169 |
| 380 | 14.05, 2.62 | 13.72, 3.03 | 13.24, 4.08 | 34.0 33.8 33.7 | 2083 |
| 385 | 15.87, 5.40 | 14.93, 6.78 | 14.01, 9.83 | 37.5 37.5 39.3 | 4470 |
| 390 | 14.80, 11.81 | 10.33, 11.90 | 4.53, 15.14 | 41.6 39.8 45.0 | 8920 |
| 395 | 6.56, 12.84 | 4.73, 8.85 | -0.81, 7.73 | 40.8 34.0 40.3 | 9401 |
| 400 | 4.87, 9.58 | 5.43, 6.05 | 0.64, 3.94 | 35.5 27.4 24.2 | 6988 |
| 405 | 3.25, 8.36 | 4.82, 6.29 | 1.77, 2.76 | 33.7 27.7 14.7 | 6454 |
| 410 | 1.86, 5.67 | 4.41, 4.15 | 2.25, 1.97 | 27.6 21.3 10.4 | 5066 |
| 415 | 3.12, 3.28 | 6.08, 3.55 | 3.00, 1.32 | 17.1 22.2 9.4 | 3311 |
| 420 | 4.86, 2.81 | 7.17, 5.42 | 3.65, 1.29 | 18.2 27.5 11.3 | 3345 |
| 425 | 6.07, 3.76 | 4.08, 7.29 | 3.64, 1.37 | 22.6 30.5 11.5 | 4534 |
| 430 | 5.49, 5.87 | 2.06, 4.57 | 3.76, 1.00 | 26.9 23.1 11.1 | 4682 |
| 435 | 2.32, 5.22 | 2.75, 2.64 | 3.99, 0.74 | 25.2 14.1 11.5 | 4040 |
| 440 | 2.46, 2.84 | 3.92, 1.99 | 4.35, 0.57 | 14.9 13.9 12.6 | 2635 |
| 445 | 3.49, 2.31 | 4.88, 2.42 | 4.74, 0.58 | 13.9 17.3 13.9 | 2339 |
| 450 | 3.45, 2.72 | 4.39, 3.58 | 5.09, 0.81 | 15.3 19.6 15.2 | 3141 |
| 455 | 2.93, 1.93 | 3.17, 2.89 | 5.08, 1.35 | 11.3 15.6 15.8 | 3018 |
| 460 | 3.33, 1.22 | 3.18, 1.86 | 4.63, 1.37 | 10.1 11.7 14.5 | 2207 |
| 465 | 3.73, 1.00 | 3.71, 1.44 | 4.58, 1.31 | 11.0 11.9 14.3 | 1806 |
| 470 | 3.88, 0.89 | 3.86, 1.61 | 4.33, 1.44 | 11.4 12.7 13.7 | 1901 |
| 475 | 4.01, 0.59 | 3.49, 1.26 | 3.87, 1.04 | 11.4 10.8 11.5 | 1474 |
| 480 | 4.28, 0.38 | 3.70, 0.70 | 3.98, 0.54 | 12.2 10.4 11.3 | 821 |
| 485 | 4.52, 0.28 | 4.02, 0.44 | 4.21, 0.32 | 13.0 11.4 11.9 | 511 |
| 490 | 4.72, 0.22 | 4.29, 0.31 | 4.39, 0.21 | 13.7 12.3 12.5 | 362 |
| 495 | 4.89, 0.18 | 4.51, 0.24 | 4.53, 0.16 | 14.3 13.0 13.0 | 277 |
| 500 | 5.03, 0.15 | 4.68, 0.19 | 4.64, 0.12 | 14.7 13.6 13.4 | 224 |
| 505 | 5.15, 0.13 | 4.83, 0.16 | 4.74, 0.10 | 15.1 14.0 13.7 | 187 |
| 510 | 5.26, 0.11 | 4.95, 0.14 | 4.81, 0.09 | 15.4 14.5 14.0 | 160 |
| 515 | 5.35, 0.10 | 5.06, 0.12 | 4.88, 0.07 | 15.7 14.8 14.2 | 139 |
| 520 | 5.44, 0.09 | 5.16, 0.10 | 4.94, 0.06 | 16.0 15.1 14.4 | 123 |
| 525 | 5.51, 0.08 | 5.24, 0.09 | 4.99, 0.06 | 16.2 15.4 14.6 | 110 |
| 530 | 5.58, 0.07 | 5.32, 0.08 | 5.04, 0.05 | 16.4 15.6 14.7 | 98.8 |
| 535 | 5.65, 0.07 | 5.38, 0.07 | 5.08, 0.05 | 16.6 15.8 14.9 | 89.7 |
| 540 | 5.70, 0.06 | 5.45, 0.07 | 5.12, 0.04 | 16.8 16.0 15.0 | 81.9 |
| 545 | 5.76, 0.06 | 5.50, 0.06 | 5.15, 0.04 | 16.9 16.2 15.1 | 75.3 |
| 550 | 5.80, 0.05 | 5.55, 0.06 | 5.19, 0.03 | 17.1 16.3 15.2 | 69.6 |

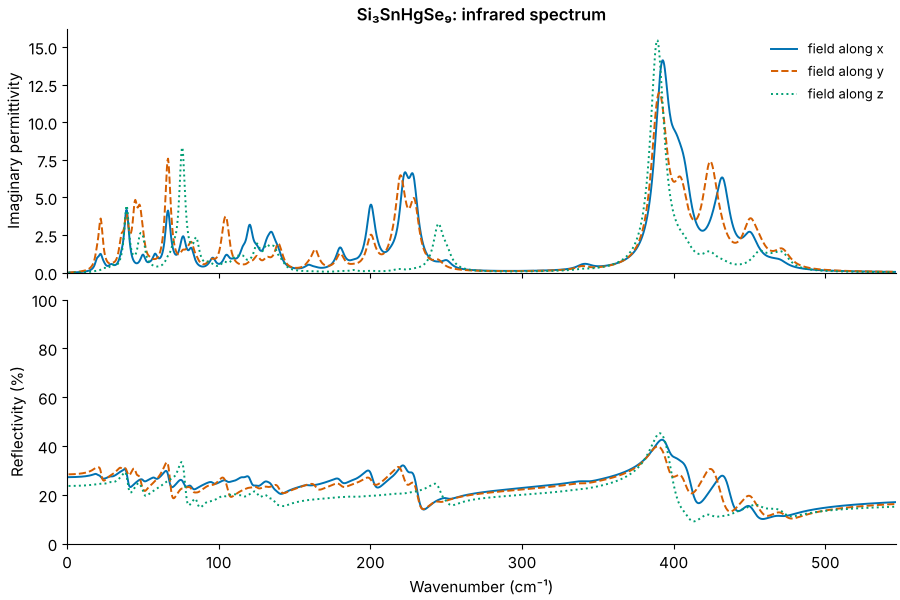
The imaginary permittivity (top) and the reflectivity at normal incidence (bottom) of polymorph S58 of Si3SnHgSe9, for light polarised along each Cartesian axis. Each line has an assumed width of 3 cm⁻¹ plus 2% of its frequency.

Without damping, the widest bands of negative permittivity are 433–438 cm⁻¹ along x; 394–397 cm⁻¹ along y; 389–399 cm⁻¹ along z.

## Error bars

The whole strength is 3357 ± 9 km/mol per formula unit. Worked out again, it changes by 8.6 with the Born charges raised by the program's estimate of their error.

The error bars are numerical, and rounded up. They leave out the functional's own error, which is usually the larger, and all effects of temperature.

## Limits

Widths are assumed. Overtones, combinations, free carriers and the shifts that a powder's grains cause are left out.
